# Absorption with the atoms in motion: K2CrPdO5, polymorph S43

The nominal charges in K2CrPdO5 are K +1, Cr +6, Pd +2 and O -2.

## Absorption with the atoms in motion, of K2CrPdO5 in polymorph S43

Structure: S43 (P21/m), 36 atoms

Displacing a supercell's atoms lets light drive transitions that the static crystal forbids, by momentum or by symmetry, and it shifts and smears the allowed ones. So the independent-particle spectrum of the main supercell of 144 atoms, from the calculation of the gap against temperature, is compared at rest and as displaced for 300 K. Each is VASP's, in r²SCAN+rVV10 at the held density, on a 3×3×2 mesh of 9 distinct wave vectors, with Gaussians of 0.1 eV. It is used up to 5.03 eV, within which the empty bands cover every transition. The density comes from one wave vector and the mesh need not have the crystal's symmetry, so directions that should be alike can differ a little.

### At rest

The least gap on the mesh is 1.0324 eV. VASP printed these diagonal components:

```
  frequency dependent IMAGINARY DIELECTRIC FUNCTION (independent particle, no local field effects) density-density
     E(ev)      X         Y         Z
    0.000000   -0.000000   -0.000000    0.000000
    0.100000    0.000000    0.000000    0.000000
    0.200000    0.000000    0.000000    0.000000
    0.300000    0.000000    0.000000    0.000000
    0.400000    0.000000    0.000000    0.000000
    0.500000    0.000000    0.000000    0.000000
    0.600000    0.000000    0.000000    0.000000
    0.700000    0.000000    0.000001    0.000000
    0.800000    0.000078    0.000515    0.000291
    0.900000    0.009192    0.065361    0.028328
    1.000000    0.200440    1.433523    0.471829
    1.100000    1.195870    6.891922    1.780570
    1.200000    3.258430   10.958958    2.809481
    1.300000    4.195987    9.649449    2.725114
    1.400000    3.022545    7.287404    1.961741
    1.500000    1.744287    5.604540    2.260051
    1.600000    1.356569    6.001686    2.007427
    1.700000    1.658525    5.952233    1.824423
    1.800000    2.157126    5.582591    2.331452
    1.900000    1.900420    6.099181    2.200780
    2.000000    1.203007    3.884855    1.596764
    2.100000    0.632798    1.876810    1.051350
    2.200000    0.752015    3.108936    1.268354
    2.300000    1.661971    6.007980    2.638851
    2.400000    2.326282    9.078353    3.448700
    2.500000    3.386086    9.950107    3.598077
    2.600000    3.513933    7.287350    3.537772
    2.700000    3.042373    4.851588    3.158731
    2.800000    3.559722    4.819450    3.352440
    2.900000    3.003369    4.212566    3.592152
    3.000000    1.639899    2.662121    2.647505
    3.100000    1.753504    2.900713    2.383478
    3.200000    2.597927    3.668844    2.648507
    3.300000    2.454948    3.892697    3.320633
    3.400000    1.779764    3.693744    3.483826
    3.500000    1.527559    4.132246    3.519655
    3.600000    2.075957    5.475373    3.626470
    3.700000    3.265049    6.645688    3.497703
    3.800000    4.201823    6.392254    4.697656
    3.900000    4.573612    6.119072    4.923550
    4.000000    4.598894    5.179812    3.712735
    4.100000    4.094784    4.258083    3.204268
    4.200000    3.351602    4.742821    2.759043
    4.300000    3.046007    4.746512    2.433266
    4.400000    2.955395    4.707724    2.223830
    4.500000    2.688747    4.383684    2.086569
    4.600000    2.940273    3.954511    1.947259
    4.700000    3.943811    3.546683    2.338604
    4.800000    4.039023    3.533494    2.720823
    4.900000    3.601501    3.796451    2.759744
    5.000000    3.341333    3.653394    2.690141
```

### At 300 K, pattern 1, forward

The least gap on the mesh is 0.4891 eV. VASP printed these diagonal components:

```
  frequency dependent IMAGINARY DIELECTRIC FUNCTION (independent particle, no local field effects) density-density
     E(ev)      X         Y         Z
    0.000000    0.000000    0.000000    0.000000
    0.100000    0.000340    0.008016    0.000140
    0.200000    0.000146    0.003223    0.000370
    0.300000    0.000121    0.001625    0.000803
    0.400000    0.001471    0.008252    0.014646
    0.500000    0.008588    0.044043    0.078718
    0.600000    0.025605    0.181594    0.150215
    0.700000    0.154868    1.207139    0.374461
    0.800000    0.713505    3.783925    0.937022
    0.900000    1.286724    5.630432    1.401799
    1.000000    1.382055    5.616387    1.350806
    1.100000    1.838576    5.485874    1.558615
    1.200000    2.203854    5.733850    1.995615
    1.300000    2.245233    5.503666    2.159188
    1.400000    2.394681    5.850461    2.161636
    1.500000    2.346308    6.082869    2.215880
    1.600000    2.021770    5.242459    2.126412
    1.700000    1.547750    4.817810    1.843916
    1.800000    1.611909    5.449178    1.957206
    1.900000    1.664050    5.671420    2.036917
    2.000000    1.543481    4.988957    1.967857
    2.100000    1.419733    4.429270    1.940790
    2.200000    1.484994    5.056256    2.175981
    2.300000    1.839207    6.663095    2.884531
    2.400000    2.658259    7.614425    3.640966
    2.500000    3.072174    7.113511    3.750020
    2.600000    3.015656    6.608416    3.386478
    2.700000    3.089448    5.838778    3.419199
    2.800000    3.124349    4.870192    3.433920
    2.900000    2.977412    3.763817    3.333699
    3.000000    2.274687    3.191946    3.164614
    3.100000    1.927235    3.489926    3.168199
    3.200000    2.130466    4.443251    3.301523
    3.300000    2.415432    4.790905    3.356046
    3.400000    2.666824    5.040987    3.524817
    3.500000    3.115966    5.572739    3.743507
    3.600000    3.574183    5.718200    3.940013
    3.700000    4.077256    5.556139    4.356474
    3.800000    4.216923    5.214760    4.660789
    3.900000    3.886753    4.801800    3.874667
    4.000000    3.233727    4.193314    2.792502
    4.100000    2.892231    3.996782    2.478307
    4.200000    2.970936    4.214766    2.534666
    4.300000    3.187156    4.598049    2.533069
    4.400000    3.271065    4.447738    2.392118
    4.500000    3.217552    3.930978    2.313307
    4.600000    3.182901    3.782049    2.200952
    4.700000    3.283716    3.780695    2.299149
    4.800000    3.334933    3.548367    2.489213
    4.900000    3.465005    3.445269    2.686871
    5.000000    3.606292    3.665028    2.704225
```

### At 300 K, pattern 1, reversed

The least gap on the mesh is 0.5949 eV. VASP printed these diagonal components:

```
  frequency dependent IMAGINARY DIELECTRIC FUNCTION (independent particle, no local field effects) density-density
     E(ev)      X         Y         Z
    0.000000    0.000000    0.000000    0.000000
    0.100000    0.000048    0.000239    0.000058
    0.200000    0.000019    0.000138    0.000026
    0.300000    0.000010    0.000060    0.000017
    0.400000    0.000068    0.000451    0.000207
    0.500000    0.002536    0.017690    0.008525
    0.600000    0.042874    0.239915    0.117117
    0.700000    0.272446    1.011316    0.520335
    0.800000    0.634221    1.950814    0.909157
    0.900000    1.157588    4.313035    1.536266
    1.000000    1.904494    7.614163    2.483905
    1.100000    2.746866    8.334213    3.133884
    1.200000    3.044264    7.965966    3.418493
    1.300000    2.646308    8.027287    2.945328
    1.400000    2.520964    7.396907    2.670275
    1.500000    2.554224    7.023779    2.746039
    1.600000    2.460847    6.235634    2.703521
    1.700000    2.184285    5.582760    2.488327
    1.800000    1.730166    5.402274    2.305655
    1.900000    1.573525    5.426282    2.562812
    2.000000    1.891239    5.755468    3.001378
    2.100000    2.298090    6.323794    3.066038
    2.200000    2.600706    7.775664    3.325741
    2.300000    2.795440    8.525839    3.462238
    2.400000    2.869483    8.013943    3.303879
    2.500000    3.145717    7.073268    3.078106
    2.600000    3.172856    5.410275    3.383552
    2.700000    3.171870    4.656705    3.594830
    2.800000    3.038838    4.091897    3.258932
    2.900000    2.654967    3.447885    2.991807
    3.000000    2.303918    3.583696    3.032551
    3.100000    2.385724    4.163622    3.408646
    3.200000    2.812371    4.900022    3.693022
    3.300000    2.924355    5.367517    3.771833
    3.400000    2.986527    5.516857    3.808756
    3.500000    3.331848    5.546872    4.083753
    3.600000    3.839206    5.568562    4.007540
    3.700000    4.128590    5.844281    3.880830
    3.800000    4.058771    5.353701    3.713744
    3.900000    3.710330    4.586984    3.202257
    4.000000    3.359667    4.298471    2.949260
    4.100000    3.330897    4.448575    2.857530
    4.200000    3.368877    4.569137    2.765370
    4.300000    3.401356    4.662900    2.693802
    4.400000    3.475719    4.539560    2.783248
    4.500000    3.524652    3.975020    2.885029
    4.600000    3.552711    3.576094    2.735046
    4.700000    3.574521    3.602166    2.540204
    4.800000    3.733862    3.531410    2.702143
    4.900000    3.669193    3.408604    2.895244
    5.000000    3.550733    3.287617    2.921001
```

### At 300 K, pattern 2, forward

The least gap on the mesh is 0.6543 eV. VASP printed these diagonal components:

```
  frequency dependent IMAGINARY DIELECTRIC FUNCTION (independent particle, no local field effects) density-density
     E(ev)      X         Y         Z
    0.000000   -0.000000   -0.000000   -0.000000
    0.100000    0.000004    0.000029    0.000008
    0.200000    0.000002    0.000027    0.000004
    0.300000    0.000001    0.000013    0.000003
    0.400000    0.000082    0.000156    0.000083
    0.500000    0.007000    0.011819    0.005698
    0.600000    0.100303    0.162608    0.073143
    0.700000    0.380985    0.849212    0.341111
    0.800000    0.795397    2.906063    0.870338
    0.900000    1.158792    4.723829    1.363165
    1.000000    1.409047    5.117122    1.545119
    1.100000    1.862088    5.575601    1.787602
    1.200000    2.376933    6.246310    2.228684
    1.300000    2.408722    6.762433    2.485575
    1.400000    2.476651    6.108608    2.915127
    1.500000    2.200363    5.172663    2.907572
    1.600000    1.768765    4.399119    2.284579
    1.700000    1.491627    4.667712    1.856767
    1.800000    1.533202    4.935198    2.005250
    1.900000    1.657591    4.461781    2.309912
    2.000000    1.688702    4.132761    2.277750
    2.100000    1.562158    5.224172    2.353037
    2.200000    1.775224    6.517756    2.684240
    2.300000    2.186350    7.285983    2.979803
    2.400000    2.903871    7.093870    3.396594
    2.500000    3.154440    7.065511    3.420820
    2.600000    3.192717    6.649388    3.192290
    2.700000    3.379425    5.946271    3.325872
    2.800000    2.994108    4.820335    3.444499
    2.900000    2.432427    4.114656    3.262553
    3.000000    2.224272    4.113595    3.210039
    3.100000    2.271838    4.253098    3.148517
    3.200000    2.608345    4.421043    3.412176
    3.300000    2.933165    5.193630    4.144383
    3.400000    3.150414    5.867740    4.436483
    3.500000    3.620117    6.016062    4.307195
    3.600000    3.939288    5.524996    4.011308
    3.700000    3.881097    4.814072    3.796080
    3.800000    3.831078    4.896331    3.700770
    3.900000    3.626927    4.896358    3.311346
    4.000000    3.242718    4.357312    2.784100
    4.100000    3.057406    4.188984    2.532862
    4.200000    3.000574    4.302191    2.523126
    4.300000    2.914614    4.438900    2.393239
    4.400000    2.926176    4.715716    2.312851
    4.500000    3.092827    4.217830    2.472801
    4.600000    3.197093    3.770053    2.633745
    4.700000    3.200086    3.883418    2.687378
    4.800000    3.325875    3.826704    2.766721
    4.900000    3.292138    3.789960    2.746514
    5.000000    3.232305    3.721843    2.716126
```

### At 300 K, pattern 2, reversed

The least gap on the mesh is 0.4583 eV. VASP printed these diagonal components:

```
  frequency dependent IMAGINARY DIELECTRIC FUNCTION (independent particle, no local field effects) density-density
     E(ev)      X         Y         Z
    0.000000   -0.000000    0.000000    0.000000
    0.100000    0.000656    0.007110    0.000562
    0.200000    0.000438    0.006489    0.000611
    0.300000    0.000524    0.004324    0.001230
    0.400000    0.005397    0.019119    0.008954
    0.500000    0.022733    0.105604    0.039409
    0.600000    0.123120    0.501717    0.261108
    0.700000    0.428331    1.646892    0.867072
    0.800000    0.719428    3.219642    1.237754
    0.900000    1.292762    4.616271    1.646090
    1.000000    2.208818    6.749654    2.144882
    1.100000    2.611773    7.671624    2.179521
    1.200000    2.687637    7.036842    2.371011
    1.300000    2.703566    7.419718    2.625973
    1.400000    2.803652    7.675553    2.988012
    1.500000    2.657574    6.591169    2.951291
    1.600000    2.155406    5.199766    2.651977
    1.700000    1.706551    5.287134    2.516042
    1.800000    1.659103    5.660112    2.247681
    1.900000    1.656683    5.419072    2.322489
    2.000000    1.750181    5.460016    2.423676
    2.100000    1.974191    6.489389    2.449732
    2.200000    2.408611    7.021955    3.041069
    2.300000    2.850535    6.938874    3.770832
    2.400000    3.046775    6.590095    3.710697
    2.500000    3.041812    6.624135    3.564737
    2.600000    2.993669    6.348052    3.534022
    2.700000    2.895078    5.490665    3.399492
    2.800000    3.047246    4.369654    3.602303
    2.900000    2.921726    3.721929    3.575538
    3.000000    2.472401    3.896583    3.440744
    3.100000    2.234721    4.374791    3.254270
    3.200000    2.215967    4.379491    2.906502
    3.300000    2.505095    4.598978    3.059388
    3.400000    2.968892    5.236003    3.629905
    3.500000    3.447394    5.840498    3.760063
    3.600000    3.838403    6.233658    4.010465
    3.700000    3.852589    5.845714    4.217086
    3.800000    3.655338    5.329585    3.543709
    3.900000    3.401626    4.798347    3.204827
    4.000000    3.003673    4.065092    3.018217
    4.100000    2.955967    4.103420    2.877550
    4.200000    3.153452    4.487069    2.644592
    4.300000    3.284577    4.451072    2.391909
    4.400000    3.267576    4.213782    2.474122
    4.500000    3.371082    3.979777    2.517587
    4.600000    3.824382    3.739452    2.538033
    4.700000    4.074708    3.561187    2.594778
    4.800000    4.167417    3.659320    2.647821
    4.900000    3.978361    3.754982    2.742127
    5.000000    3.606803    3.562334    2.843252
```

### The onset and the weight

VASP's data file has the same curves more finely. Averaged over the three directions, over steps of 0.02 eV, and over each pair of arrangements, they are:

```
E (eV), at rest, pattern 1, pattern 2
0.02 0.0000 0.0006 0.0005
0.04 0.0000 0.0010 0.0009
0.06 0.0000 0.0014 0.0012
0.08 0.0000 0.0015 0.0013
0.10 0.0000 0.0014 0.0014
0.12 0.0000 0.0013 0.0014
0.14 0.0000 0.0011 0.0014
0.16 0.0000 0.0010 0.0013
0.18 0.0000 0.0008 0.0013
0.20 0.0000 0.0006 0.0012
0.22 0.0000 0.0005 0.0012
0.24 0.0000 0.0005 0.0011
0.26 0.0000 0.0004 0.0010
0.28 0.0000 0.0004 0.0010
0.30 0.0000 0.0004 0.0010
0.32 0.0000 0.0006 0.0012
0.34 0.0000 0.0009 0.0017
0.36 0.0000 0.0015 0.0025
0.38 0.0000 0.0026 0.0038
0.40 0.0000 0.0042 0.0057
0.42 0.0000 0.0067 0.0083
0.44 0.0000 0.0100 0.0118
0.46 0.0000 0.0144 0.0165
0.48 0.0000 0.0199 0.0230
0.50 0.0000 0.0268 0.0323
0.52 0.0000 0.0356 0.0464
0.54 0.0000 0.0477 0.0677
0.56 0.0000 0.0649 0.0993
0.58 0.0000 0.0902 0.1442
0.60 0.0000 0.1272 0.2047
0.62 0.0000 0.1796 0.2824
0.64 0.0000 0.2509 0.3772
0.66 0.0000 0.3432 0.4881
0.68 0.0000 0.4570 0.6138
0.70 0.0000 0.5912 0.7531
0.72 0.0000 0.7436 0.9053
0.74 0.0000 0.9116 1.0701
0.76 0.0000 1.0929 1.2467
0.78 0.0001 1.2857 1.4330
0.80 0.0003 1.4886 1.6247
0.82 0.0009 1.7000 1.8155
0.84 0.0026 1.9168 1.9984
0.86 0.0067 2.1347 2.1680
0.88 0.0159 2.3486 2.3230
0.90 0.0354 2.5535 2.4665
0.92 0.0736 2.7466 2.6054
0.94 0.1429 2.9267 2.7469
0.96 0.2595 3.0942 2.8947
0.98 0.4421 3.2493 3.0467
1.00 0.7079 3.3910 3.1949
1.02 1.0684 3.5170 3.3285
1.04 1.5245 3.6249 3.4383
1.06 2.0644 3.7145 3.5199
1.08 2.6636 3.7878 3.5758
1.10 3.2888 3.8492 3.6143
1.12 3.9036 3.9033 3.6460
1.14 4.4736 3.9527 3.6802
1.16 4.9706 3.9975 3.7220
1.18 5.3734 4.0346 3.7712
1.20 5.6684 4.0593 3.8245
1.22 5.8487 4.0668 3.8777
1.24 5.9140 4.0543 3.9283
1.26 5.8709 4.0223 3.9761
1.28 5.7331 3.9752 4.0224
1.30 5.5203 3.9214 4.0675
1.32 5.2556 3.8711 4.1100
1.34 4.9626 3.8338 4.1457
1.36 4.6615 3.8155 4.1691
1.38 4.3678 3.8169 4.1750
1.40 4.0922 3.8329 4.1598
1.42 3.8421 3.8544 4.1219
1.44 3.6237 3.8713 4.0609
1.46 3.4426 3.8750 3.9771
1.48 3.3030 3.8605 3.8713
1.50 3.2054 3.8271 3.7458
1.52 3.1461 3.7770 3.6054
1.54 3.1174 3.7133 3.4580
1.56 3.1097 3.6387 3.3141
1.58 3.1135 3.5552 3.1846
1.60 3.1219 3.4649 3.0784
1.62 3.1305 3.3711 3.0002
1.64 3.1370 3.2793 2.9499
1.66 3.1408 3.1961 2.9239
1.68 3.1427 3.1279 2.9164
1.70 3.1454 3.0788 2.9214
1.72 3.1546 3.0501 2.9344
1.74 3.1771 3.0399 2.9519
1.76 3.2188 3.0440 2.9713
1.78 3.2809 3.0576 2.9903
1.80 3.3571 3.0761 3.0064
1.82 3.4337 3.0959 3.0167
1.84 3.4923 3.1145 3.0188
1.86 3.5141 3.1308 3.0111
1.88 3.4847 3.1444 2.9943
1.90 3.3964 3.1557 2.9712
1.92 3.2484 3.1656 2.9468
1.94 3.0461 3.1744 2.9276
1.96 2.7994 3.1821 2.9198
1.98 2.5213 3.1879 2.9286
2.00 2.2285 3.1912 2.9568
2.02 1.9394 3.1922 3.0047
2.04 1.6743 3.1931 3.0705
2.06 1.4519 3.1985 3.1509
2.08 1.2877 3.2145 3.2426
2.10 1.1915 3.2477 3.3425
2.12 1.1667 3.3028 3.4485
2.14 1.2116 3.3820 3.5594
2.16 1.3212 3.4839 3.6741
2.18 1.4898 3.6044 3.7912
2.20 1.7129 3.7369 3.9079
2.22 1.9867 3.8743 4.0199
2.24 2.3065 4.0099 4.1224
2.26 2.6643 4.1382 4.2105
2.28 3.0467 4.2557 4.2813
2.30 3.4354 4.3609 4.3344
2.32 3.8101 4.4533 4.3725
2.34 4.1539 4.5328 4.3997
2.36 4.4575 4.5987 4.4209
2.38 4.7205 4.6493 4.4394
2.40 4.9495 4.6822 4.4569
2.42 5.1519 4.6950 4.4726
2.44 5.3308 4.6861 4.4847
2.46 5.4811 4.6554 4.4908
2.48 5.5899 4.6048 4.4889
2.50 5.6401 4.5381 4.4780
2.52 5.6158 4.4605 4.4583
2.54 5.5087 4.3784 4.4307
2.56 5.3219 4.2981 4.3970
2.58 5.0703 4.2253 4.3590
2.60 4.7791 4.1637 4.3182
2.62 4.4788 4.1140 4.2753
2.64 4.1993 4.0741 4.2302
2.66 3.9652 4.0391 4.1820
2.68 3.7927 4.0032 4.1297
2.70 3.6884 3.9612 4.0725
2.72 3.6505 3.9104 4.0099
2.74 3.6702 3.8506 3.9420
2.76 3.7332 3.7836 3.8694
2.78 3.8205 3.7117 3.7926
2.80 3.9090 3.6361 3.7129
2.82 3.9733 3.5566 3.6317
2.84 3.9884 3.4720 3.5510
2.86 3.9349 3.3819 3.4732
2.88 3.8038 3.2883 3.4014
2.90 3.5991 3.1954 3.3389
2.92 3.3384 3.1092 3.2887
2.94 3.0494 3.0360 3.2529
2.96 2.7641 2.9801 3.2319
2.98 2.5135 2.9436 3.2242
3.00 2.3211 2.9264 3.2266
3.02 2.2004 2.9270 3.2350
3.04 2.1533 2.9443 3.2447
3.06 2.1720 2.9775 3.2523
3.08 2.2422 3.0266 3.2560
3.10 2.3471 3.0915 3.2561
3.12 2.4715 3.1710 3.2550
3.14 2.6035 3.2621 3.2566
3.16 2.7346 3.3595 3.2659
3.18 2.8587 3.4565 3.2876
3.20 2.9707 3.5459 3.3250
3.22 3.0660 3.6220 3.3799
3.24 3.1407 3.6814 3.4517
3.26 3.1922 3.7237 3.5381
3.28 3.2192 3.7518 3.6354
3.30 3.2213 3.7708 3.7392
3.32 3.1998 3.7870 3.8449
3.34 3.1580 3.8065 3.9482
3.36 3.1023 3.8345 4.0455
3.38 3.0417 3.8739 4.1346
3.40 2.9868 3.9247 4.2143
3.42 2.9480 3.9848 4.2850
3.44 2.9332 4.0501 4.3476
3.46 2.9468 4.1156 4.4035
3.48 2.9899 4.1771 4.4536
3.50 3.0615 4.2320 4.4982
3.52 3.1593 4.2797 4.5367
3.54 3.2799 4.3216 4.5675
3.56 3.4188 4.3607 4.5883
3.58 3.5698 4.3999 4.5971
3.60 3.7259 4.4415 4.5921
3.62 3.8809 4.4859 4.5734
3.64 4.0317 4.5316 4.5420
3.66 4.1783 4.5753 4.5007
3.68 4.3234 4.6127 4.4526
3.70 4.4696 4.6397 4.4011
3.72 4.6162 4.6530 4.3488
3.74 4.7589 4.6502 4.2978
3.76 4.8905 4.6301 4.2492
3.78 5.0041 4.5919 4.2034
3.80 5.0958 4.5353 4.1595
3.82 5.1650 4.4603 4.1155
3.84 5.2125 4.3677 4.0684
3.86 5.2378 4.2594 4.0143
3.88 5.2368 4.1386 3.9496
3.90 5.2029 4.0104 3.8725
3.92 5.1300 3.8809 3.7835
3.94 5.0154 3.7569 3.6864
3.96 4.8636 3.6445 3.5874
3.98 4.6856 3.5488 3.4939
4.00 4.4976 3.4724 3.4130
4.02 4.3166 3.4156 3.3501
4.04 4.1570 3.3767 3.3076
4.06 4.0268 3.3524 3.2851
4.08 3.9273 3.3393 3.2796
4.10 3.8535 3.3345 3.2865
4.12 3.7973 3.3364 3.3009
4.14 3.7504 3.3447 3.3180
4.16 3.7067 3.3592 3.3339
4.18 3.6627 3.3794 3.3457
4.20 3.6178 3.4041 3.3514
4.22 3.5725 3.4309 3.3506
4.24 3.5277 3.4570 3.3441
4.26 3.4845 3.4803 3.3337
4.28 3.4444 3.4989 3.3222
4.30 3.4090 3.5124 3.3127
4.32 3.3796 3.5202 3.3072
4.34 3.3565 3.5221 3.3065
4.36 3.3376 3.5171 3.3099
4.38 3.3188 3.5047 3.3147
4.40 3.2950 3.4844 3.3181
4.42 3.2622 3.4569 3.3174
4.44 3.2186 3.4234 3.3116
4.46 3.1661 3.3860 3.3010
4.48 3.1091 3.3469 3.2880
4.50 3.0534 3.3079 3.2756
4.52 3.0046 3.2708 3.2666
4.54 2.9669 3.2372 3.2631
4.56 2.9434 3.2087 3.2656
4.58 2.9366 3.1868 3.2732
4.60 2.9487 3.1721 3.2839
4.62 2.9814 3.1646 3.2955
4.64 3.0351 3.1632 3.3065
4.66 3.1069 3.1665 3.3162
4.68 3.1905 3.1726 3.3249
4.70 3.2757 3.1801 3.3337
4.72 3.3510 3.1883 3.3437
4.74 3.4062 3.1969 3.3558
4.76 3.4359 3.2057 3.3699
4.78 3.4416 3.2146 3.3849
4.80 3.4307 3.2233 3.3988
4.82 3.4139 3.2315 3.4091
4.84 3.4001 3.2392 3.4137
4.86 3.3933 3.2466 3.4109
4.88 3.3908 3.2540 3.4006
4.90 3.3852 3.2617 3.3837
4.92 3.3691 3.2697 3.3624
4.94 3.3392 3.2774 3.3394
4.96 3.2992 3.2840 3.3171
4.98 3.2587 3.2882 3.2973
5.00 3.2296 3.2889 3.2806
```

Each is summed from zero, a row standing for 0.01 eV on either side, and the table gives the photon energy by which the area reaches each value. Areas are used since the mesh leaves spikes in the curve itself.

| Area under ε₂ from zero (eV) | Reached at rest by (eV) | At 300 K, pattern 1 (eV) | At 300 K, pattern 2 (eV) | Shift (meV) |
| --- | --- | --- | --- | --- |
| 0.01 | 0.967 | 0.614 | 0.592 | −364 ± 11 |
| 0.03 | 1.005 | 0.681 | 0.656 | −336 ± 13 |
| 0.1 | 1.057 | 0.769 | 0.747 | −299 ± 11 |
| 0.3 | 1.124 | 0.882 | 0.866 | −250 ± 8 |
| 1 | 1.255 | 1.098 | 1.098 | −157 ± 1 |
| 3 | 1.787 | 1.616 | 1.624 | −167 ± 4 |

The area in each window, in eV, shows how the motion changes the absorption there.

| Window (eV) | At rest | At 300 K |
| --- | --- | --- |
| 0.0 to 0.5 | 0.0000 | 0.0019 ± 0.0002 |
| 0.5 to 1.0 | 0.0267 | 0.6512 ± 0.0095 |
| 1.0 to 1.5 | 2.0679 | 1.9298 ± 0.0047 |
| 1.5 to 2.0 | 1.5829 | 1.5762 ± 0.0504 |
| 2.0 to 2.5 | 1.5093 | 1.9852 ± 0.0071 |
| 2.5 to 3.0 | 2.0030 | 1.8973 ± 0.0312 |
| 3.0 to 3.5 | 1.4118 | 1.8136 ± 0.0247 |
| 3.5 to 4.0 | 2.2386 | 2.1277 ± 0.0249 |
| 4.0 to 4.5 | 1.7895 | 1.6851 ± 0.0263 |
| 4.5 to 5.0 | 1.6169 | 1.6400 ± 0.0279 |

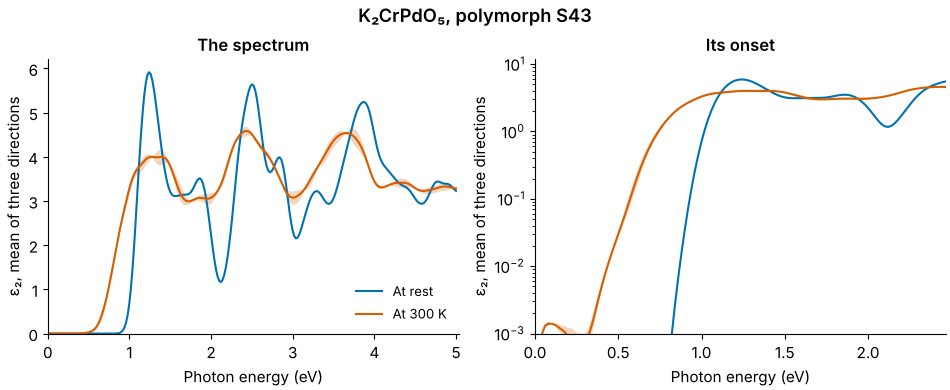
The imaginary part of the permittivity in a supercell of 144 atoms, at rest and displaced as at 300 K, on a linear and a logarithmic scale. The shading spans the two pairs of arrangements. Both curves have the same Gaussian smearing of 0.1 eV.

### Limits

The mesh's least gap at rest is 1.03 eV, against 1.03 eV at the wave vectors where the gap's shift is followed. A mesh this coarse can leave false peaks in either curve, and no finer one was tried.

The smallest areas can follow the smearing's tail and each arrangement's outermost levels, whose least gaps on the mesh are 0.49, 0.59, 0.65 and 0.46 eV. Those depend on the supercell's size, so these shifts aren't the gap's.

Electrons and holes don't interact, the gap is that of r²SCAN+rVV10, and spin–orbit coupling, thermal expansion and polar waves longer than the supercell are left out.

The bars are half the difference between two pairs of arrangements, and at least one in the last digit. They cover sampling alone, and two pairs can agree by chance.

The displacements are those of PET-MAD's harmonic phonons, and DFT's restoring work on them is 1.24 times the harmonic one.

### Wall time and hardware

VASP, r²SCAN+rVV10, self-consistent density and optical spectrum of a supercell of 144 atoms: a median of 170 min of wall time each (140 to 237 over 5 runs, to the nearest minute), on 60 virtual x86-64 CPUs of shared hosts, with one rank on each or on every other one
